# Powder patterns and thermal motion: Dy5Al2N3F12, polymorph S1

DFT here is VASP in r²SCAN+rVV10.

The nominal charges in Dy5Al2N3F12 are Dy +3, Al +3, N -3 and F -1.

The phonons here are calculated in the learned interatomic potential that was used for the structure search.

A powder pattern is how a laboratory would recognise the phase. The lines' places follow from the cell by Bragg's law, λ = 2d sin θ, and their strengths from the structure factor F = Σ f·exp(−2π² g·U·g)·exp(2πi g·r), summed over the atoms. Here g is the reciprocal vector of length 1/d, r an atom's place, U its tensor of mean square displacements, and f its scattering strength. For X-rays f starts at the atomic number and falls with sin θ/λ, and for neutrons it's a fixed length, which doesn't grow with the atomic number. Both come from standard tables for neutral, natural atoms. The wavelength is set to λ = 1.5406 Å (copper Kα₁) throughout.

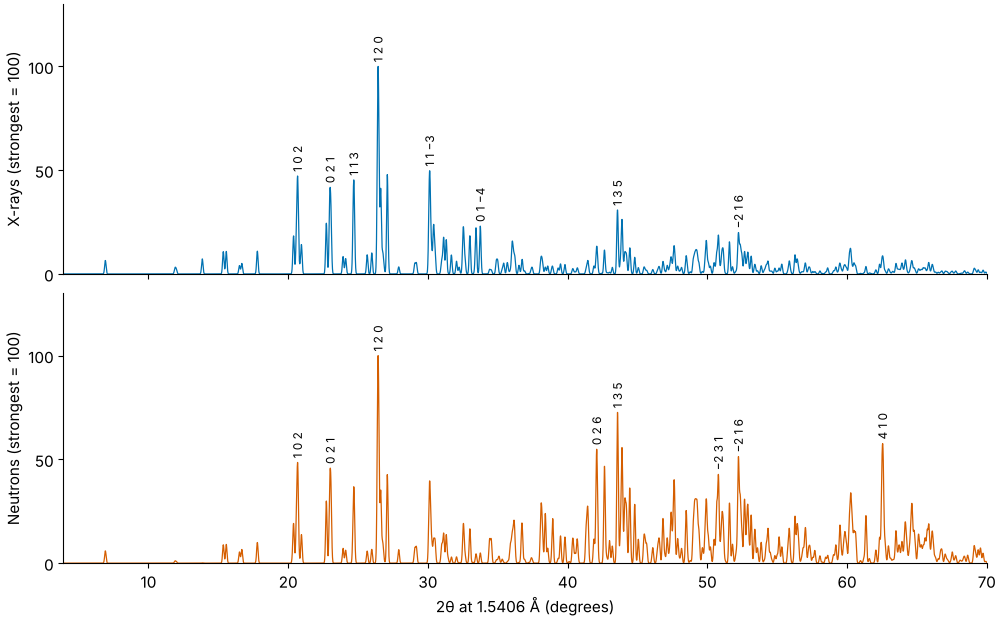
The calculated powder pattern of S1, for X-rays (top) and neutrons (bottom). Lines are given a full width of 0.12°, and some strong peaks are labelled, in the conventional cell of S1, by the reflection that adds the most at their top.

## Polymorph S1

DFT's static cell, in P1, has a = 5.924, b = 7.816 and c = 13.298 Å, with α = 73.1°, β = 87.2° and γ = 81.1°. The thermal strain comes from the learned potential's phonons in twelve strained cells. To first order it is the elastic compliance times Σ E·γ/V, where E is a mode's energy with its zero-point part, γ its Grüneisen tensor and V the volume. At 300 K that gives 0.43%, 0.22% and 0.83% along a, b and c. The cell then has a = 5.949, b = 7.834 and c = 13.409 Å, with α = 72.3°, β = 88.0° and γ = 81.0°, which is 1.0% larger in volume. The fractional coordinates are left as DFT's.

### Thermal motion

An atom of mass m has U = Σ E·e·e*/(m·ω²), averaged over the mesh's wave vectors and summed over the branches, where E is a mode's energy with its zero-point part and e the atom's part of its eigenvector. These come from the learned potential's harmonic phonons, on a mesh of 10×8×4. A finite mesh misses a little of the longest waves' motion. At 300 K the distinct sites have the following, in Å², with B = 8π²U for the mean.

| Element and Wyckoff letter | x | y | z | Least U | Middle | Greatest | Mean U | B |
| --- | --- | --- | --- | --- | --- | --- | --- | --- |
| N a | 0.0311 | 0.5557 | 0.8848 | 0.0049 | 0.0057 | 0.0074 | 0.0060 | 0.47 |
| N a | 0.5281 | 0.4399 | 0.1195 | 0.0049 | 0.0058 | 0.0075 | 0.0061 | 0.48 |
| N a | 0.3840 | 0.1800 | 0.0047 | 0.0042 | 0.0063 | 0.0081 | 0.0062 | 0.49 |
| N a | 0.8833 | 0.1835 | 0.9984 | 0.0042 | 0.0062 | 0.0084 | 0.0063 | 0.50 |
| N a | 0.2210 | 0.7916 | 0.9765 | 0.0051 | 0.0057 | 0.0069 | 0.0059 | 0.47 |
| N a | 0.7202 | 0.7671 | 0.0267 | 0.0051 | 0.0058 | 0.0068 | 0.0059 | 0.47 |
| F a | 0.4499 | 0.0347 | 0.3844 | 0.0071 | 0.0105 | 0.0176 | 0.0118 | 0.93 |
| F a | 0.1446 | 0.7595 | 0.4239 | 0.0076 | 0.0140 | 0.0220 | 0.0145 | 1.15 |
| F a | 0.6455 | 0.1785 | 0.5784 | 0.0077 | 0.0119 | 0.0234 | 0.0143 | 1.13 |
| F a | 0.2137 | 0.3284 | 0.4879 | 0.0076 | 0.0127 | 0.0199 | 0.0134 | 1.06 |
| F a | 0.5202 | 0.7364 | 0.6921 | 0.0065 | 0.0089 | 0.0226 | 0.0127 | 1.00 |
| F a | 0.0957 | 0.6956 | 0.6637 | 0.0074 | 0.0087 | 0.0321 | 0.0161 | 1.27 |
| F a | 0.7204 | 0.8152 | 0.5157 | 0.0077 | 0.0139 | 0.0198 | 0.0138 | 1.09 |
| F a | 0.9501 | 0.4133 | 0.6211 | 0.0065 | 0.0105 | 0.0203 | 0.0124 | 0.98 |
| F a | 0.1197 | 0.2876 | 0.8009 | 0.0059 | 0.0094 | 0.0160 | 0.0104 | 0.82 |
| F a | 0.6166 | 0.0897 | 0.2031 | 0.0060 | 0.0095 | 0.0158 | 0.0104 | 0.82 |
| F a | 0.9656 | 0.1020 | 0.4335 | 0.0067 | 0.0166 | 0.0441 | 0.0225 | 1.77 |
| F a | 0.5876 | 0.3661 | 0.3403 | 0.0069 | 0.0087 | 0.0297 | 0.0151 | 1.19 |
| F a | 0.9336 | 0.8112 | 0.2160 | 0.0061 | 0.0078 | 0.0164 | 0.0101 | 0.80 |
| F a | 0.4370 | 0.0222 | 0.7863 | 0.0062 | 0.0078 | 0.0160 | 0.0100 | 0.79 |
| F a | 0.2239 | 0.0192 | 0.6252 | 0.0094 | 0.0097 | 0.0153 | 0.0115 | 0.90 |
| F a | 0.0158 | 0.4360 | 0.3115 | 0.0065 | 0.0086 | 0.0221 | 0.0124 | 0.98 |
| F a | 0.4773 | 0.5251 | 0.5647 | 0.0073 | 0.0156 | 0.0314 | 0.0181 | 1.43 |
| F a | 0.7151 | 0.6519 | 0.3768 | 0.0090 | 0.0093 | 0.0162 | 0.0115 | 0.91 |
| F a | 0.0930 | 0.0953 | 0.2365 | 0.0070 | 0.0097 | 0.0166 | 0.0111 | 0.88 |
| F a | 0.5921 | 0.3280 | 0.7658 | 0.0073 | 0.0103 | 0.0163 | 0.0113 | 0.89 |
| F a | 0.3987 | 0.7663 | 0.2155 | 0.0070 | 0.0120 | 0.0390 | 0.0193 | 1.52 |
| F a | 0.9040 | 0.9778 | 0.7873 | 0.0070 | 0.0119 | 0.0397 | 0.0195 | 1.54 |
| F a | 0.5438 | 0.5902 | 0.8838 | 0.0056 | 0.0080 | 0.0152 | 0.0096 | 0.76 |
| F a | 0.0414 | 0.4739 | 0.1203 | 0.0058 | 0.0081 | 0.0149 | 0.0096 | 0.76 |
| Al a | 0.9939 | 0.6509 | 0.9963 | 0.0045 | 0.0050 | 0.0057 | 0.0051 | 0.40 |
| Al a | 0.4935 | 0.6451 | 0.0078 | 0.0044 | 0.0052 | 0.0056 | 0.0051 | 0.40 |
| Al a | 0.1208 | 0.3116 | 0.9376 | 0.0045 | 0.0050 | 0.0063 | 0.0053 | 0.42 |
| Al a | 0.6190 | 0.2479 | 0.0664 | 0.0045 | 0.0049 | 0.0063 | 0.0052 | 0.41 |
| Dy a | 0.1703 | 0.9606 | 0.0901 | 0.0046 | 0.0053 | 0.0068 | 0.0056 | 0.44 |
| Dy a | 0.6713 | 0.0482 | 0.9128 | 0.0045 | 0.0055 | 0.0068 | 0.0056 | 0.44 |
| Dy a | 0.8359 | 0.9276 | 0.3515 | 0.0051 | 0.0060 | 0.0071 | 0.0060 | 0.48 |
| Dy a | 0.3520 | 0.8266 | 0.5311 | 0.0047 | 0.0073 | 0.0145 | 0.0088 | 0.70 |
| Dy a | 0.8422 | 0.3648 | 0.4721 | 0.0045 | 0.0073 | 0.0134 | 0.0084 | 0.66 |
| Dy a | 0.3360 | 0.2721 | 0.6510 | 0.0051 | 0.0064 | 0.0071 | 0.0062 | 0.49 |
| Dy a | 0.2216 | 0.7999 | 0.7986 | 0.0044 | 0.0048 | 0.0067 | 0.0053 | 0.42 |
| Dy a | 0.7178 | 0.6008 | 0.2049 | 0.0042 | 0.0048 | 0.0066 | 0.0052 | 0.41 |
| Dy a | 0.8199 | 0.5371 | 0.7536 | 0.0046 | 0.0052 | 0.0085 | 0.0061 | 0.48 |
| Dy a | 0.3162 | 0.2923 | 0.2523 | 0.0046 | 0.0055 | 0.0081 | 0.0061 | 0.48 |

| T (K) | Mean U of N | Mean U of F | Mean U of Al | Mean U of Dy |
| --- | --- | --- | --- | --- |
| 0 | 0.0027 | 0.0041 | 0.0019 | 0.0010 |
| 100 | 0.0034 | 0.0059 | 0.0026 | 0.0023 |
| 200 | 0.0046 | 0.0095 | 0.0038 | 0.0043 |
| 300 | 0.0060 | 0.0134 | 0.0052 | 0.0063 |
| 400 | 0.0076 | 0.0175 | 0.0066 | 0.0084 |
| 600 | 0.0108 | 0.0258 | 0.0096 | 0.0125 |
| 900 | 0.0159 | 0.0383 | 0.0143 | 0.0188 |

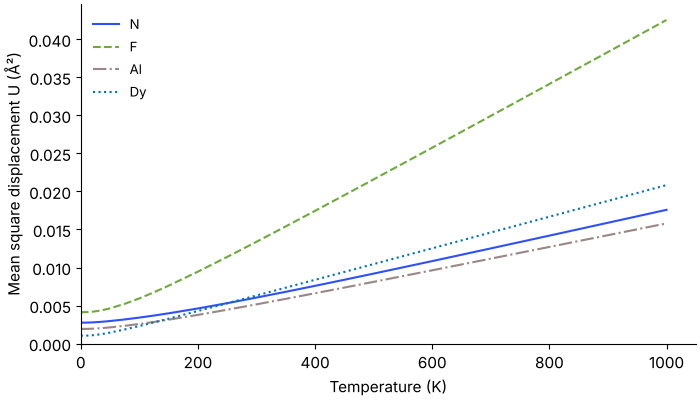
The harmonic mean square displacement along one direction in S1, averaged over directions and over each element's atoms. What remains at 0 K is zero-point motion.

### The strongest X-ray line, worked through

For 1 2 0, d = 3.3650 Å, so 2θ = 26.47° and sin θ/λ = 0.1486 per Å. Each element's sum is over its atoms in the calculated cell of 44, and holds their phases and thermal factors.

| Element | f (electrons) | Sum, real part | Imaginary part |
| --- | --- | --- | --- |
| N | 5.41 | 0.055 | 1.373 |
| F | 7.58 | 0.572 | −1.985 |
| Al | 10.08 | 0.634 | −0.355 |
| Dy | 58.49 | 4.283 | −5.006 |

Adding f times each sum gives |F| = 401.0 electrons. The line's strength is |F|² times the number of equivalent reflections, 2, times the Lorentz and polarisation factor (1 + cos²2θ)/(sin²θ·cos θ) = 35.3. Neutrons have the same form without the factor 1 + cos²2θ.

### Lines

From 2θ = 3.1° to 70°, 442 distinct reflections reach 1% of the strongest for X-rays or for neutrons. These are the 150 strongest. Reflections that overlap are listed apart.

| h k l | d (Å) | 2θ (°) | Equivalents | X-ray F (electrons) | X-ray strength (strongest = 100) | Neutron F (fm) | Neutron strength (strongest = 100) |
| --- | --- | --- | --- | --- | --- | --- | --- |
| 0 0 2 | 6.3881 | 13.85 | 2 | 70.6 | 11.8 | 2.9 | 0.2 |
| 0 1 2 | 5.7661 | 15.35 | 2 | 95.4 | 17.5 | 25.8 | 14.5 |
| 0 1 −1 | 5.6879 | 15.57 | 2 | 97.4 | 17.7 | 26.4 | 14.8 |
| 1 0 −2 | 4.3528 | 20.39 | 2 | 162.9 | 28.5 | 47.1 | 27.7 |
| −1 1 1 | 4.3106 | 20.59 | 2 | 151.1 | 24.0 | 47.3 | 27.5 |
| 1 0 2 | 4.2962 | 20.66 | 2 | 170.1 | 30.2 | 49.5 | 29.9 |
| 0 1 3 | 4.2912 | 20.68 | 2 | 158.4 | 26.1 | 45.8 | 25.5 |
| 1 −1 0 | 4.2857 | 20.71 | 2 | 142.2 | 21.0 | 44.5 | 24.1 |
| 0 1 −2 | 4.2374 | 20.95 | 2 | 149.0 | 22.5 | 43.5 | 22.5 |
| −1 1 2 | 3.9091 | 22.73 | 2 | 215.9 | 39.9 | 69.5 | 49.0 |
| 0 2 1 | 3.8680 | 22.97 | 2 | 252.1 | 53.2 | 74.2 | 54.6 |
| 1 −1 1 | 3.8540 | 23.06 | 2 | 223.0 | 41.3 | 71.9 | 50.9 |
| 0 2 2 | 3.7162 | 23.93 | 2 | 133.4 | 13.7 | 35.7 | 11.7 |
| 0 2 0 | 3.6880 | 24.11 | 2 | 126.4 | 12.1 | 33.6 | 10.2 |
| 1 1 −2 | 3.6067 | 24.66 | 2 | 246.7 | 43.9 | 64.2 | 35.7 |
| 1 1 3 | 3.5982 | 24.72 | 2 | 246.3 | 43.5 | 64.3 | 35.6 |
| 1 0 −3 | 3.4698 | 25.65 | 2 | 150.7 | 15.1 | 34.5 | 9.5 |
| 1 0 3 | 3.4267 | 25.98 | 2 | 159.8 | 16.5 | 37.2 | 10.9 |
| 1 2 2 | 3.3729 | 26.40 | 2 | 394.1 | 97.0 | 113.4 | 97.7 |
| 1 2 0 | 3.3650 | 26.47 | 2 | 401.0 | 100.0 | 115.0 | 100.0 |
| −1 1 3 | 3.3460 | 26.62 | 2 | 327.5 | 65.9 | 86.6 | 56.1 |
| 0 2 3 | 3.3290 | 26.76 | 2 | 157.5 | 15.1 | 46.2 | 15.8 |
| 0 2 −1 | 3.2888 | 27.09 | 2 | 150.3 | 13.4 | 44.3 | 14.2 |
| 1 −1 2 | 3.2887 | 27.09 | 2 | 319.1 | 60.2 | 85.8 | 53.2 |
| 1 2 −1 | 3.0586 | 29.17 | 2 | 127.7 | 8.2 | 44.1 | 12.2 |
| 1 1 −3 | 2.9675 | 30.09 | 2 | 330.2 | 51.6 | 83.6 | 41.4 |
| 1 1 4 | 2.9609 | 30.16 | 2 | 325.2 | 49.8 | 81.9 | 39.6 |
| −1 2 2 | 2.9506 | 30.27 | 2 | 186.7 | 16.3 | 52.7 | 16.3 |
| 2 0 0 | 2.9374 | 30.41 | 2 | 280.6 | 36.4 | 53.8 | 16.8 |
| 1 −2 0 | 2.9276 | 30.51 | 2 | 190.4 | 16.6 | 53.9 | 16.8 |
| 2 0 −1 | 2.8710 | 31.13 | 2 | 252.2 | 28.0 | 63.9 | 22.7 |
| 2 0 1 | 2.8546 | 31.31 | 2 | 248.7 | 26.9 | 63.6 | 22.3 |
| 2 1 −1 | 2.7532 | 32.49 | 2 | 170.8 | 11.7 | 36.7 | 6.9 |
| −1 2 3 | 2.7489 | 32.55 | 2 | 268.0 | 28.7 | 71.9 | 26.5 |
| 1 −2 1 | 2.7120 | 33.00 | 2 | 277.9 | 29.9 | 73.4 | 26.9 |
| 0 1 5 | 2.6772 | 33.44 | 2 | 303.2 | 34.6 | 38.8 | 7.3 |
| 0 1 −4 | 2.6536 | 33.75 | 2 | 306.3 | 34.7 | 40.9 | 8.0 |
| −2 1 1 | 2.6040 | 34.41 | 2 | 98.9 | 3.5 | 62.3 | 17.9 |
| 2 −1 0 | 2.5954 | 34.53 | 2 | 94.1 | 3.1 | 62.5 | 17.9 |
| 2 2 0 | 2.4918 | 36.01 | 2 | 191.2 | 11.7 | 48.8 | 10.1 |
| 2 2 2 | 2.4896 | 36.05 | 2 | 195.4 | 12.2 | 49.3 | 10.3 |
| −1 2 4 | 2.4840 | 36.13 | 2 | 181.0 | 10.4 | 66.4 | 18.6 |
| 0 2 5 | 2.4796 | 36.20 | 2 | 94.5 | 2.8 | 66.3 | 18.5 |
| 0 2 −3 | 2.4465 | 36.71 | 2 | 97.0 | 2.9 | 64.7 | 17.2 |
| 1 −2 2 | 2.4434 | 36.75 | 2 | 175.3 | 9.4 | 66.6 | 18.1 |
| 2 2 −1 | 2.3617 | 38.07 | 2 | 127.7 | 4.6 | 77.9 | 23.3 |
| 2 2 3 | 2.3579 | 38.14 | 2 | 132.7 | 5.0 | 80.5 | 24.8 |
| 1 0 −5 | 2.3545 | 38.19 | 2 | 154.1 | 6.7 | 57.2 | 12.5 |
| −2 1 3 | 2.3422 | 38.40 | 2 | 138.8 | 5.4 | 101.8 | 39.1 |
| 1 0 5 | 2.3320 | 38.58 | 2 | 150.2 | 6.2 | 55.9 | 11.7 |
| 2 −1 2 | 2.3114 | 38.93 | 2 | 122.8 | 4.1 | 95.5 | 33.6 |
| 2 1 −3 | 2.2802 | 39.49 | 2 | 173.8 | 7.9 | 77.3 | 21.5 |
| 2 1 4 | 2.2628 | 39.80 | 2 | 169.3 | 7.4 | 74.0 | 19.4 |
| 0 1 6 | 2.2333 | 40.35 | 2 | 113.3 | 3.2 | 64.8 | 14.5 |
| 0 1 −5 | 2.2165 | 40.67 | 2 | 111.6 | 3.1 | 66.9 | 15.2 |
| 2 2 −2 | 2.1834 | 41.32 | 2 | 112.1 | 3.0 | 83.7 | 23.2 |
| 2 2 4 | 2.1789 | 41.41 | 2 | 110.5 | 2.9 | 82.0 | 22.2 |
| 2 0 −4 | 2.1764 | 41.46 | 2 | 146.9 | 5.1 | 79.4 | 20.8 |
| −2 2 2 | 2.1553 | 41.88 | 2 | 162.1 | 6.0 | 75.8 | 18.6 |
| 2 0 4 | 2.1481 | 42.03 | 2 | 138.8 | 4.4 | 76.5 | 18.8 |
| 0 2 6 | 2.1456 | 42.08 | 2 | 261.9 | 15.6 | 144.5 | 66.9 |
| 2 −2 0 | 2.1428 | 42.14 | 2 | 168.2 | 6.4 | 81.6 | 21.3 |
| 0 3 5 | 2.1199 | 42.61 | 2 | 144.2 | 4.6 | 63.0 | 12.4 |
| 0 2 −4 | 2.1187 | 42.64 | 2 | 256.5 | 14.5 | 143.4 | 64.5 |
| 0 3 −2 | 2.0927 | 43.20 | 2 | 155.6 | 5.2 | 66.4 | 13.5 |
| 1 3 5 | 2.0763 | 43.55 | 2 | 416.1 | 36.4 | 160.5 | 77.8 |
| −2 2 3 | 2.0744 | 43.60 | 2 | 290.3 | 17.7 | 129.9 | 50.9 |
| −1 1 6 | 2.0652 | 43.80 | 2 | 158.6 | 5.2 | 66.9 | 13.4 |
| 1 3 −2 | 2.0613 | 43.89 | 2 | 409.5 | 34.6 | 159.5 | 75.8 |
| 2 −2 1 | 2.0523 | 44.09 | 2 | 272.2 | 15.1 | 122.9 | 44.6 |
| 2 3 3 | 2.0482 | 44.18 | 2 | 199.8 | 8.1 | 88.3 | 23.0 |
| 2 3 0 | 2.0465 | 44.22 | 2 | 195.7 | 7.8 | 86.5 | 22.0 |
| 2 1 −4 | 2.0373 | 44.43 | 2 | 252.0 | 12.8 | 124.1 | 44.9 |
| 1 −1 5 | 2.0354 | 44.47 | 2 | 155.6 | 4.9 | 64.1 | 12.0 |
| 2 1 5 | 2.0214 | 44.80 | 2 | 257.5 | 13.1 | 127.0 | 46.4 |
| 1 0 −6 | 2.0104 | 45.06 | 2 | 159.8 | 5.0 | 81.3 | 18.8 |
| 1 0 6 | 1.9936 | 45.46 | 2 | 158.2 | 4.8 | 80.8 | 18.3 |
| 2 2 −3 | 1.9900 | 45.55 | 2 | 115.0 | 2.5 | 69.6 | 13.5 |
| 2 2 5 | 1.9855 | 45.66 | 2 | 119.6 | 2.7 | 71.0 | 14.0 |
| 2 3 4 | 1.9509 | 46.51 | 2 | 140.0 | 3.6 | 65.9 | 11.7 |
| 2 3 −1 | 1.9484 | 46.57 | 2 | 137.6 | 3.4 | 65.6 | 11.6 |
| −2 1 5 | 1.9386 | 46.83 | 2 | 226.5 | 9.2 | 107.7 | 30.9 |
| 2 −2 2 | 1.9270 | 47.12 | 2 | 126.7 | 2.8 | 66.6 | 11.7 |
| 0 4 3 | 1.9161 | 47.41 | 2 | 256.1 | 11.4 | 111.0 | 32.1 |
| 0 1 7 | 1.9113 | 47.53 | 2 | 173.3 | 5.2 | 79.1 | 16.3 |
| 0 4 1 | 1.9083 | 47.61 | 2 | 247.4 | 10.5 | 107.5 | 29.9 |
| 2 −1 4 | 1.9073 | 47.64 | 2 | 232.2 | 9.3 | 109.6 | 31.1 |
| 0 1 −6 | 1.8988 | 47.87 | 2 | 182.5 | 5.7 | 83.6 | 17.9 |
| 1 3 6 | 1.8881 | 48.15 | 2 | 172.2 | 5.0 | 67.1 | 11.4 |
| 0 2 7 | 1.8763 | 48.48 | 2 | 275.8 | 12.5 | 122.6 | 37.7 |
| 0 4 4 | 1.8581 | 48.98 | 2 | 243.7 | 9.6 | 100.5 | 24.9 |
| 0 2 −5 | 1.8547 | 49.08 | 2 | 275.1 | 12.1 | 122.8 | 37.1 |
| 3 2 0 | 1.8514 | 49.17 | 2 | 282.3 | 12.7 | 112.4 | 31.0 |
| 3 2 2 | 1.8483 | 49.26 | 2 | 284.2 | 12.8 | 114.0 | 31.8 |
| 0 4 0 | 1.8440 | 49.38 | 2 | 221.6 | 7.8 | 91.0 | 20.1 |
| 2 3 5 | 1.8277 | 49.85 | 2 | 197.1 | 6.0 | 73.1 | 12.8 |
| 0 0 7 | 1.8252 | 49.93 | 2 | 298.9 | 13.8 | 95.2 | 21.7 |
| 2 3 −2 | 1.8248 | 49.94 | 2 | 208.0 | 6.7 | 77.4 | 14.3 |
| 2 1 −5 | 1.8204 | 50.07 | 2 | 230.0 | 8.1 | 86.5 | 17.8 |
| 2 1 6 | 1.8065 | 50.48 | 2 | 237.1 | 8.5 | 86.9 | 17.7 |
| −2 3 2 | 1.8003 | 50.67 | 2 | 299.6 | 13.4 | 129.1 | 38.9 |
| 3 2 −1 | 1.7971 | 50.76 | 2 | 163.8 | 4.0 | 69.7 | 11.3 |
| −3 1 2 | 1.7960 | 50.79 | 2 | 296.2 | 13.0 | 92.3 | 19.8 |
| −2 3 1 | 1.7958 | 50.80 | 2 | 299.4 | 13.3 | 128.5 | 38.4 |
| 3 2 3 | 1.7914 | 50.93 | 2 | 167.9 | 4.2 | 71.2 | 11.7 |
| 3 0 −3 | 1.7881 | 51.03 | 2 | 297.7 | 13.0 | 112.2 | 29.0 |
| 3 −1 1 | 1.7846 | 51.14 | 2 | 303.0 | 13.4 | 97.2 | 21.7 |
| 3 0 3 | 1.7704 | 51.58 | 2 | 310.8 | 13.8 | 118.8 | 31.9 |
| 1 4 5 | 1.7636 | 51.80 | 2 | 199.7 | 5.7 | 81.6 | 15.0 |
| 1 4 −1 | 1.7512 | 52.19 | 2 | 202.8 | 5.7 | 83.6 | 15.5 |
| −2 1 6 | 1.7504 | 52.22 | 2 | 321.2 | 14.4 | 131.3 | 38.2 |
| 1 0 −7 | 1.7495 | 52.25 | 2 | 304.7 | 12.9 | 119.9 | 31.9 |
| 2 4 2 | 1.7463 | 52.35 | 2 | 374.9 | 19.5 | 143.1 | 45.3 |
| 3 1 −3 | 1.7432 | 52.45 | 2 | 247.0 | 8.4 | 85.1 | 16.0 |
| 0 3 7 | 1.7378 | 52.62 | 2 | 164.1 | 3.7 | 82.9 | 15.1 |
| 1 0 7 | 1.7365 | 52.67 | 2 | 303.3 | 12.6 | 118.9 | 30.9 |
| 2 4 3 | 1.7313 | 52.84 | 2 | 219.3 | 6.5 | 99.0 | 21.3 |
| 2 4 1 | 1.7291 | 52.91 | 2 | 212.5 | 6.1 | 96.8 | 20.3 |
| 3 1 4 | 1.7291 | 52.91 | 2 | 234.7 | 7.4 | 79.7 | 13.8 |
| 2 −1 5 | 1.7223 | 53.14 | 2 | 322.5 | 13.9 | 132.0 | 37.6 |
| 0 3 −4 | 1.7143 | 53.40 | 2 | 171.1 | 3.9 | 84.1 | 15.1 |
| −1 4 4 | 1.7011 | 53.85 | 2 | 219.8 | 6.3 | 88.0 | 16.3 |
| 1 −4 0 | 1.6869 | 54.34 | 2 | 239.3 | 7.3 | 95.7 | 19.1 |
| 0 4 6 | 1.6645 | 55.13 | 2 | 193.2 | 4.6 | 100.7 | 20.6 |
| 0 4 −2 | 1.6444 | 55.87 | 2 | 182.6 | 4.0 | 94.6 | 17.8 |
| 2 2 −5 | 1.6335 | 56.27 | 2 | 286.2 | 9.6 | 110.6 | 24.1 |
| 2 2 7 | 1.6298 | 56.41 | 2 | 278.1 | 9.0 | 109.4 | 23.5 |
| 0 4 7 | 1.5524 | 59.50 | 2 | 181.9 | 3.4 | 107.0 | 20.7 |
| −3 2 4 | 1.5441 | 59.85 | 2 | 217.9 | 4.9 | 100.9 | 18.2 |
| 3 3 −2 | 1.5372 | 60.15 | 2 | 319.5 | 10.3 | 115.5 | 23.7 |
| 3 3 5 | 1.5344 | 60.27 | 2 | 320.2 | 10.3 | 116.0 | 23.8 |
| 0 4 −3 | 1.5320 | 60.37 | 2 | 190.9 | 3.7 | 112.3 | 22.3 |
| 1 5 1 | 1.5295 | 60.48 | 2 | 247.5 | 6.1 | 81.2 | 11.6 |
| 3 −2 2 | 1.5267 | 60.60 | 2 | 224.5 | 5.0 | 104.8 | 19.3 |
| −2 4 2 | 1.5100 | 61.35 | 2 | 215.0 | 4.5 | 125.4 | 27.1 |
| −1 3 8 | 1.4886 | 62.32 | 2 | 221.9 | 4.6 | 93.2 | 14.6 |
| 4 1 0 | 1.4848 | 62.50 | 2 | 287.6 | 7.7 | 181.7 | 55.4 |
| 2 2 −6 | 1.4837 | 62.55 | 2 | 149.4 | 2.1 | 87.0 | 12.7 |
| 4 1 1 | 1.4830 | 62.59 | 2 | 285.9 | 7.6 | 182.9 | 55.9 |
| 2 2 8 | 1.4804 | 62.71 | 2 | 152.9 | 2.2 | 88.9 | 13.2 |
| 1 −3 5 | 1.4639 | 63.50 | 2 | 233.5 | 4.9 | 98.1 | 15.8 |
| 1 2 9 | 1.4549 | 63.94 | 2 | 282.4 | 7.0 | 88.6 | 12.7 |
| 1 2 −7 | 1.4499 | 64.18 | 2 | 285.1 | 7.1 | 89.6 | 13.0 |
| 1 1 −8 | 1.4422 | 64.57 | 2 | 184.2 | 2.9 | 93.7 | 14.0 |
| 0 4 8 | 1.4415 | 64.60 | 2 | 197.6 | 3.4 | 86.3 | 11.9 |
| −1 5 3 | 1.4404 | 64.66 | 2 | 180.6 | 2.8 | 91.7 | 13.4 |
| 1 1 9 | 1.4404 | 64.66 | 2 | 183.9 | 2.9 | 92.5 | 13.7 |
| −1 5 4 | 1.4250 | 65.45 | 2 | 226.5 | 4.3 | 87.8 | 12.1 |
| 0 0 9 | 1.4196 | 65.73 | 2 | 168.0 | 2.3 | 123.1 | 23.7 |
| −1 5 1 | 1.4175 | 65.83 | 2 | 245.7 | 5.0 | 95.5 | 14.2 |

## Limits

As a test, six supercells were drawn from the harmonic phonons' own distribution of displacements, with zero-point motion. This is the rms force that the harmonic constants miss in them, as a share of the whole, at the first of 100, 300 and 600 K where it passes 40%. The test's supercell is smaller than the phonons', and has harmonic constants of its own. A large share need not shift an element's mean frequency much.

| T (K) | All atoms of S1 | N | F | Al | Dy |
| --- | --- | --- | --- | --- | --- |
| 600 | 35% | 24% | 41% | 26% | 41% |

Texture, absorption, anomalous scattering and diffuse scattering are left out. Neutrons are strongly absorbed by natural Dy, and that absorption is left out. For Dy in S1 41% of the rms force isn't harmonic at 600 K, so that element's motion is rough from there. No separate long-range electric term is added to the phonons, so the splitting of longitudinal from transverse optical modes is missing at Γ and rough near it.
